# The melt: density, structure, diffusion, conductivity and viscosity: La2CeZn3Pb3Br21, polymorph F1

The nominal charges in La2CeZn3Pb3Br21 are La +3, Ce +3, Zn +2, Pb +2 and Br -1.

Classical molecular dynamics of the melt in a learned interatomic potential, with diffusion from mean squared displacements and viscosity from the Green–Kubo relation. A melt has no memory of a polymorph, so this holds for the composition. The box holds 240 atoms for 82 ps, so the melt cannot part into two liquids or lose a gas as a real one might, and diffusion in so small a box is somewhat too slow. The nuclei are classical, and the potential has no explicit electrons.

A box of 240 atoms was melted at 1433 K and drawn out into a cube. Copies were run at 1.05, 1.2 and 1.35 times 830 K, from which a slab of polymorph F1 showed signs of melting beside its melt in the runs on the crystal. The melting point may lie well below that. Each settled for 12 ps and was measured for 20 ps at zero pressure, and then ran for 50 ps at its mean volume with a weak thermostat. The time step was 3 fs.

A run is left out if it swelled to over 2.5 times the volume of the crystal at rest, as when something boils off, or if its volume drifted steadily by over 6% from the first three tenths of the measured stretch to the last three. So is any run hotter than one that swelled.

| T (K) | Volume over the crystal's | Drift (%) | Kept |
| --- | --- | --- | --- |
| 870 | 1.24 ± 0.02 | -2.6 | yes |
| 1000 | 1.29 ± 0.01 | -1.7 | yes |
| 1120 | 1.38 ± 0.03 | 2.1 | yes |

## Density and heat capacity

The enthalpy is measured from the crystal at rest, whose volume is 29.84 Å³ per atom. Errors are from five blocks, and are doubled, since a melt's blocks are correlated. The density is 1.66054 × 97.122/V, where 97.122 is the mean atomic mass.

| T set (K) | T found (K) | Enthalpy (meV/atom) | V (Å³/atom) | Density (g/cm³) |
| --- | --- | --- | --- | --- |
| 870 | 867 | 307.1 ± 3.3 | 37.05 ± 0.57 | 4.353 ± 0.067 |
| 1000 | 986 | 351.4 ± 2.6 | 38.61 ± 0.33 | 4.177 ± 0.036 |
| 1120 | 1132 | 411.4 ± 4.6 | 41.27 ± 0.90 | 3.908 ± 0.085 |

A melt that is still settling, or boiling, shows a drift. These are successive tenths of each measured stretch, as the enthalpy and V.

| Tenth | 870 K | 1000 K | 1120 K |
| --- | --- | --- | --- |
| 1 | 307.0, 37.39 | 357.5, 39.48 | 426.6, 39.69 |
| 2 | 313.1, 38.18 | 343.0, 38.41 | 404.9, 40.48 |
| 3 | 310.4, 37.93 | 348.1, 38.43 | 413.6, 41.60 |
| 4 | 312.0, 37.28 | 361.4, 38.74 | 413.1, 43.02 |
| 5 | 302.3, 36.53 | 359.8, 39.14 | 417.1, 42.86 |
| 6 | 305.9, 36.56 | 348.2, 38.58 | 407.7, 40.52 |
| 7 | 300.9, 36.08 | 340.9, 38.99 | 415.2, 40.15 |
| 8 | 304.5, 36.59 | 354.8, 38.34 | 410.7, 40.45 |
| 9 | 306.3, 36.82 | 351.3, 38.05 | 396.8, 41.67 |
| 10 | 308.2, 37.17 | 349.3, 37.95 | 408.0, 42.23 |

A straight line's slope is Σ (T − T̄) y / Σ (T − T̄)², with the temperatures found, and its error is from the points' errors or their scatter, whichever is larger. With y = ln V the expansion is 14.39/35234 = 408 ± 102 × 10⁻⁶/K, and with y the enthalpy the heat capacity is 13890/35234 = 0.3942 meV/K per atom, or 4.57 ± 0.25 k.

## Structure

g(r) is the density of one element's atoms at a distance r from another's, over their mean density. It was gathered in steps of 0.05 Å, and is printed in steps of 0.1 Å from the first that isn't empty.

At 870 K:

| r (Å) | Zn–Zn | Zn–Br | Zn–La | Zn–Ce | Zn–Pb | Br–Br | Br–La | Br–Ce | Br–Pb | La–La | La–Ce | La–Pb | Ce–Ce | Ce–Pb | Pb–Pb |
| --- | --- | --- | --- | --- | --- | --- | --- | --- | --- | --- | --- | --- | --- | --- | --- |
| 2.05 | 0 | 0.02 | 0 | 0 | 0 | 0 | 0 | 0 | 0 | 0 | 0 | 0 | 0 | 0 | 0 |
| 2.15 | 0 | 0.65 | 0 | 0 | 0 | 0 | 0 | 0 | 0 | 0 | 0 | 0 | 0 | 0 | 0 |
| 2.25 | 0 | 3.87 | 0 | 0 | 0 | 0 | 0 | 0 | 0 | 0 | 0 | 0 | 0 | 0 | 0 |
| 2.35 | 0 | 7.57 | 0 | 0 | 0 | 0 | 0 | 0 | 0 | 0 | 0 | 0 | 0 | 0 | 0 |
| 2.45 | 0 | 6.85 | 0 | 0 | 0 | 0 | 0 | 0.01 | 0.06 | 0 | 0 | 0 | 0 | 0 | 0 |
| 2.55 | 0.03 | 4.23 | 0 | 0 | 0 | 0 | 0.04 | 0.16 | 0.39 | 0 | 0 | 0 | 0 | 0 | 0 |
| 2.65 | 0 | 2.08 | 0 | 0 | 0 | 0 | 0.57 | 0.89 | 1.56 | 0 | 0 | 0 | 0 | 0 | 0 |
| 2.75 | 0.05 | 1.06 | 0 | 0 | 0 | 0 | 2.28 | 3.42 | 2.87 | 0 | 0 | 0 | 0 | 0 | 0 |
| 2.85 | 0.05 | 0.54 | 0 | 0 | 0 | 0 | 5.06 | 6.01 | 3.69 | 0 | 0 | 0 | 0 | 0 | 0 |
| 2.95 | 0.22 | 0.35 | 0 | 0 | 0 | 0.01 | 6.50 | 6.74 | 3.50 | 0 | 0 | 0 | 0 | 0 | 0 |
| 3.05 | 0.19 | 0.24 | 0 | 0 | 0.01 | 0.07 | 5.86 | 5.13 | 3.06 | 0 | 0 | 0 | 0 | 0 | 0 |
| 3.15 | 0.35 | 0.24 | 0 | 0.09 | 0.12 | 0.22 | 4.27 | 3.40 | 2.50 | 0 | 0 | 0 | 0 | 0 | 0 |
| 3.25 | 0.66 | 0.23 | 0.03 | 0.14 | 0.15 | 0.50 | 2.73 | 2.20 | 1.98 | 0 | 0 | 0 | 0 | 0 | 0.02 |
| 3.35 | 0.74 | 0.21 | 0.06 | 0.26 | 0.28 | 0.93 | 1.62 | 1.22 | 1.72 | 0 | 0 | 0 | 0 | 0 | 0 |
| 3.45 | 0.98 | 0.25 | 0.21 | 0.46 | 0.44 | 1.44 | 1.06 | 0.80 | 1.27 | 0 | 0 | 0 | 0 | 0 | 0 |
| 3.55 | 0.98 | 0.31 | 0.29 | 0.67 | 0.85 | 1.88 | 0.67 | 0.51 | 1.03 | 0 | 0 | 0 | 0 | 0 | 0.03 |
| 3.65 | 1.07 | 0.36 | 0.70 | 1.22 | 1.09 | 2.20 | 0.52 | 0.39 | 0.94 | 0 | 0 | 0.02 | 0 | 0.04 | 0.09 |
| 3.75 | 1.26 | 0.40 | 1.05 | 1.82 | 1.21 | 2.32 | 0.36 | 0.24 | 0.76 | 0 | 0 | 0.09 | 0 | 0.12 | 0.21 |
| 3.85 | 1.57 | 0.44 | 1.22 | 1.88 | 1.21 | 2.35 | 0.30 | 0.22 | 0.66 | 0.06 | 0.06 | 0.23 | 0 | 0.14 | 0.22 |
| 3.95 | 1.44 | 0.53 | 1.38 | 1.98 | 1.50 | 2.20 | 0.25 | 0.21 | 0.59 | 0.25 | 0.14 | 0.36 | 0.11 | 0.24 | 0.41 |
| 4.05 | 1.53 | 0.60 | 1.42 | 1.77 | 1.46 | 1.98 | 0.24 | 0.21 | 0.54 | 0.29 | 0.55 | 0.66 | 0.21 | 0.35 | 0.68 |
| 4.15 | 1.48 | 0.64 | 1.30 | 2.09 | 1.47 | 1.77 | 0.27 | 0.20 | 0.51 | 0.46 | 0.43 | 0.89 | 0.30 | 0.50 | 0.89 |
| 4.25 | 1.06 | 0.70 | 1.37 | 1.90 | 1.51 | 1.53 | 0.21 | 0.18 | 0.52 | 0.89 | 1.27 | 1.15 | 0.67 | 0.69 | 0.89 |
| 4.35 | 0.92 | 0.74 | 1.17 | 1.55 | 1.48 | 1.32 | 0.23 | 0.26 | 0.53 | 1.31 | 1.59 | 1.58 | 0.92 | 0.97 | 0.96 |
| 4.45 | 0.71 | 0.81 | 1.19 | 1.72 | 1.37 | 1.13 | 0.27 | 0.29 | 0.53 | 1.38 | 1.54 | 1.74 | 0.97 | 1.11 | 0.92 |
| 4.55 | 0.70 | 0.83 | 1.14 | 1.72 | 1.47 | 0.97 | 0.35 | 0.36 | 0.54 | 1.60 | 1.68 | 1.97 | 1.93 | 1.46 | 1.19 |
| 4.65 | 0.67 | 0.88 | 1.37 | 1.44 | 1.49 | 0.86 | 0.32 | 0.38 | 0.57 | 1.95 | 2.19 | 2.13 | 2.26 | 1.48 | 1.40 |
| 4.75 | 0.54 | 0.97 | 1.26 | 1.64 | 1.34 | 0.79 | 0.41 | 0.46 | 0.65 | 2.09 | 2.03 | 1.97 | 1.70 | 1.41 | 1.41 |
| 4.85 | 0.57 | 0.96 | 1.10 | 1.11 | 1.28 | 0.72 | 0.48 | 0.57 | 0.67 | 2.13 | 1.33 | 2.14 | 1.70 | 1.57 | 1.38 |
| 4.95 | 0.55 | 0.97 | 1.07 | 1.21 | 1.25 | 0.69 | 0.56 | 0.58 | 0.67 | 1.90 | 1.51 | 2.05 | 1.99 | 1.29 | 1.35 |
| 5.05 | 0.59 | 1.01 | 1.11 | 1.06 | 1.04 | 0.67 | 0.64 | 0.68 | 0.72 | 1.76 | 1.66 | 1.67 | 1.09 | 1.48 | 1.32 |
| 5.15 | 0.76 | 1.06 | 0.90 | 1.14 | 1.05 | 0.65 | 0.69 | 0.88 | 0.77 | 1.76 | 1.07 | 1.79 | 1.51 | 1.52 | 1.25 |
| 5.25 | 0.74 | 1.12 | 0.75 | 0.79 | 0.96 | 0.68 | 0.77 | 0.88 | 0.82 | 1.27 | 0.96 | 1.83 | 1.07 | 1.69 | 1.43 |
| 5.35 | 0.82 | 1.17 | 0.70 | 0.82 | 0.89 | 0.70 | 0.89 | 0.90 | 0.89 | 1.22 | 1.00 | 1.53 | 1.04 | 1.41 | 1.22 |
| 5.45 | 0.71 | 1.22 | 0.67 | 0.76 | 0.92 | 0.77 | 0.94 | 0.97 | 0.96 | 1.00 | 0.84 | 1.52 | 1.00 | 1.28 | 1.10 |
| 5.55 | 0.97 | 1.27 | 0.60 | 0.65 | 0.84 | 0.82 | 0.99 | 1.11 | 0.97 | 1.15 | 1.07 | 1.55 | 1.07 | 1.26 | 1.27 |
| 5.65 | 0.93 | 1.29 | 0.51 | 0.45 | 0.87 | 0.87 | 1.15 | 1.20 | 1.01 | 1.05 | 0.87 | 1.41 | 1.20 | 1.34 | 1.19 |
| 5.75 | 0.93 | 1.33 | 0.55 | 0.46 | 0.89 | 0.91 | 1.19 | 1.21 | 1.10 | 1.20 | 1.09 | 1.32 | 0.95 | 1.11 | 1.07 |
| 5.85 | 1.12 | 1.32 | 0.46 | 0.76 | 0.81 | 0.92 | 1.20 | 1.31 | 1.12 | 0.85 | 0.76 | 1.24 | 1.27 | 1.06 | 1.01 |
| 5.95 | 1.02 | 1.30 | 0.48 | 0.67 | 0.77 | 0.91 | 1.22 | 1.31 | 1.15 | 0.76 | 0.87 | 1.12 | 0.84 | 1.01 | 0.97 |

At 1000 K:

| r (Å) | Zn–Zn | Zn–Br | Zn–La | Zn–Ce | Zn–Pb | Br–Br | Br–La | Br–Ce | Br–Pb | La–La | La–Ce | La–Pb | Ce–Ce | Ce–Pb | Pb–Pb |
| --- | --- | --- | --- | --- | --- | --- | --- | --- | --- | --- | --- | --- | --- | --- | --- |
| 2.05 | 0 | 0.02 | 0 | 0 | 0 | 0 | 0 | 0 | 0 | 0 | 0 | 0 | 0 | 0 | 0 |
| 2.15 | 0 | 0.87 | 0 | 0 | 0 | 0 | 0 | 0 | 0 | 0 | 0 | 0 | 0 | 0 | 0 |
| 2.25 | 0 | 4.17 | 0 | 0 | 0 | 0 | 0 | 0 | 0 | 0 | 0 | 0 | 0 | 0 | 0 |
| 2.35 | 0 | 7.22 | 0 | 0 | 0 | 0 | 0 | 0 | 0.01 | 0 | 0 | 0 | 0 | 0 | 0 |
| 2.45 | 0 | 6.65 | 0 | 0 | 0 | 0 | 0 | 0.01 | 0.08 | 0 | 0 | 0 | 0 | 0 | 0 |
| 2.55 | 0 | 4.38 | 0 | 0 | 0 | 0 | 0.11 | 0.14 | 0.59 | 0 | 0 | 0 | 0 | 0 | 0 |
| 2.65 | 0.03 | 2.23 | 0 | 0 | 0 | 0 | 0.80 | 1.33 | 1.66 | 0 | 0 | 0 | 0 | 0 | 0 |
| 2.75 | 0.03 | 1.13 | 0 | 0 | 0 | 0 | 2.69 | 3.79 | 3.14 | 0 | 0 | 0 | 0 | 0 | 0 |
| 2.85 | 0.17 | 0.66 | 0 | 0 | 0.01 | 0 | 5.25 | 6.08 | 3.65 | 0 | 0 | 0 | 0 | 0 | 0 |
| 2.95 | 0.46 | 0.46 | 0 | 0 | 0.01 | 0.02 | 6.30 | 6.27 | 3.39 | 0 | 0 | 0 | 0 | 0 | 0 |
| 3.05 | 0.67 | 0.33 | 0 | 0 | 0.01 | 0.08 | 5.54 | 5.10 | 2.92 | 0 | 0 | 0 | 0 | 0 | 0 |
| 3.15 | 0.89 | 0.27 | 0.03 | 0.03 | 0.13 | 0.24 | 4.13 | 3.44 | 2.42 | 0 | 0 | 0 | 0 | 0 | 0 |
| 3.25 | 1.09 | 0.26 | 0.04 | 0.03 | 0.18 | 0.54 | 2.77 | 2.36 | 1.96 | 0 | 0 | 0 | 0 | 0 | 0 |
| 3.35 | 1.36 | 0.26 | 0.05 | 0.13 | 0.33 | 0.93 | 1.66 | 1.36 | 1.62 | 0 | 0 | 0 | 0 | 0 | 0 |
| 3.45 | 1.32 | 0.27 | 0.28 | 0.08 | 0.41 | 1.41 | 1.13 | 0.82 | 1.31 | 0 | 0 | 0.03 | 0 | 0.03 | 0.07 |
| 3.55 | 1.50 | 0.28 | 0.48 | 0.12 | 0.65 | 1.81 | 0.78 | 0.59 | 1.06 | 0 | 0 | 0.01 | 0 | 0.07 | 0.03 |
| 3.65 | 1.39 | 0.36 | 0.56 | 0.52 | 0.93 | 2.09 | 0.47 | 0.41 | 0.91 | 0 | 0 | 0.02 | 0 | 0.02 | 0.08 |
| 3.75 | 1.74 | 0.37 | 0.73 | 0.54 | 1.03 | 2.25 | 0.36 | 0.32 | 0.78 | 0 | 0.06 | 0.11 | 0 | 0.17 | 0.20 |
| 3.85 | 1.86 | 0.47 | 1.18 | 0.65 | 1.27 | 2.21 | 0.31 | 0.31 | 0.67 | 0.18 | 0.18 | 0.18 | 0.12 | 0.34 | 0.33 |
| 3.95 | 1.67 | 0.50 | 1.38 | 0.80 | 1.39 | 2.14 | 0.28 | 0.30 | 0.64 | 0.29 | 0.41 | 0.41 | 0 | 0.50 | 0.46 |
| 4.05 | 1.55 | 0.56 | 1.43 | 1.01 | 1.38 | 1.96 | 0.28 | 0.25 | 0.58 | 0.36 | 0.50 | 0.62 | 0.11 | 0.54 | 0.58 |
| 4.15 | 1.51 | 0.61 | 1.41 | 1.21 | 1.63 | 1.79 | 0.27 | 0.25 | 0.56 | 0.55 | 1.02 | 0.74 | 0.85 | 0.86 | 0.63 |
| 4.25 | 1.39 | 0.67 | 1.22 | 1.12 | 1.52 | 1.53 | 0.25 | 0.28 | 0.55 | 1.08 | 1.18 | 1.08 | 1.11 | 1.00 | 0.96 |
| 4.35 | 1.29 | 0.75 | 1.18 | 1.04 | 1.48 | 1.35 | 0.29 | 0.29 | 0.54 | 1.42 | 1.29 | 1.25 | 1.15 | 1.09 | 1.09 |
| 4.45 | 0.96 | 0.80 | 1.14 | 0.99 | 1.48 | 1.17 | 0.29 | 0.33 | 0.55 | 1.58 | 2.22 | 1.41 | 1.73 | 1.11 | 1.17 |
| 4.55 | 0.75 | 0.77 | 1.07 | 0.98 | 1.44 | 1.02 | 0.36 | 0.36 | 0.58 | 2.06 | 1.88 | 1.51 | 2.45 | 1.87 | 1.25 |
| 4.65 | 0.72 | 0.81 | 1.15 | 0.88 | 1.42 | 0.93 | 0.36 | 0.41 | 0.62 | 2.41 | 2.10 | 1.70 | 3.11 | 1.61 | 1.35 |
| 4.75 | 0.71 | 0.93 | 1.15 | 0.95 | 1.48 | 0.83 | 0.42 | 0.49 | 0.60 | 2.13 | 2.11 | 1.58 | 3.22 | 1.65 | 1.41 |
| 4.85 | 0.69 | 0.98 | 1.05 | 0.87 | 1.41 | 0.77 | 0.48 | 0.47 | 0.68 | 2.39 | 2.66 | 1.59 | 1.85 | 1.75 | 1.60 |
| 4.95 | 0.77 | 0.98 | 0.86 | 0.73 | 1.40 | 0.72 | 0.55 | 0.53 | 0.68 | 1.87 | 2.17 | 1.57 | 2.44 | 1.82 | 1.42 |
| 5.05 | 0.65 | 0.99 | 1.11 | 0.81 | 1.22 | 0.71 | 0.61 | 0.66 | 0.72 | 1.72 | 2.22 | 1.54 | 2.07 | 1.51 | 1.30 |
| 5.15 | 0.68 | 1.04 | 0.84 | 0.79 | 1.16 | 0.70 | 0.68 | 0.66 | 0.76 | 1.71 | 1.66 | 1.50 | 1.91 | 1.64 | 1.49 |
| 5.25 | 0.69 | 1.10 | 0.67 | 0.87 | 1.08 | 0.71 | 0.79 | 0.79 | 0.80 | 1.36 | 1.52 | 1.45 | 1.84 | 1.38 | 1.42 |
| 5.35 | 0.65 | 1.14 | 0.79 | 0.54 | 0.95 | 0.74 | 0.85 | 0.88 | 0.87 | 1.54 | 1.30 | 1.35 | 1.58 | 1.55 | 1.45 |
| 5.45 | 0.73 | 1.22 | 0.70 | 0.56 | 0.92 | 0.76 | 0.95 | 0.95 | 0.94 | 1.24 | 1.45 | 1.41 | 1.77 | 1.29 | 1.40 |
| 5.55 | 0.68 | 1.24 | 0.62 | 0.58 | 0.88 | 0.82 | 1.05 | 1.02 | 0.99 | 1.25 | 1.38 | 1.22 | 1.06 | 1.43 | 1.19 |
| 5.65 | 0.97 | 1.27 | 0.46 | 0.39 | 0.94 | 0.87 | 1.11 | 1.08 | 1.00 | 1.11 | 1.21 | 1.23 | 1.36 | 1.29 | 1.28 |
| 5.75 | 0.87 | 1.26 | 0.53 | 0.62 | 0.94 | 0.91 | 1.09 | 1.14 | 1.00 | 1.11 | 1.10 | 1.20 | 0.99 | 1.39 | 1.16 |
| 5.85 | 0.84 | 1.28 | 0.56 | 0.57 | 0.84 | 0.92 | 1.17 | 1.21 | 1.11 | 0.99 | 0.98 | 1.14 | 1.22 | 1.03 | 1.26 |
| 5.95 | 1.00 | 1.25 | 0.63 | 0.58 | 0.97 | 0.90 | 1.23 | 1.34 | 1.20 | 1.12 | 0.82 | 1.04 | 0.87 | 1.18 | 0.96 |

At 1120 K:

| r (Å) | Zn–Zn | Zn–Br | Zn–La | Zn–Ce | Zn–Pb | Br–Br | Br–La | Br–Ce | Br–Pb | La–La | La–Ce | La–Pb | Ce–Ce | Ce–Pb | Pb–Pb |
| --- | --- | --- | --- | --- | --- | --- | --- | --- | --- | --- | --- | --- | --- | --- | --- |
| 2.05 | 0 | 0.09 | 0 | 0 | 0 | 0 | 0 | 0 | 0 | 0 | 0 | 0 | 0 | 0 | 0 |
| 2.15 | 0 | 1.29 | 0 | 0 | 0 | 0 | 0 | 0 | 0 | 0 | 0 | 0 | 0 | 0 | 0 |
| 2.25 | 0 | 4.59 | 0 | 0 | 0 | 0 | 0 | 0 | 0 | 0 | 0 | 0 | 0 | 0 | 0 |
| 2.35 | 0 | 7.53 | 0 | 0 | 0 | 0 | 0 | 0 | 0.01 | 0 | 0 | 0 | 0 | 0 | 0 |
| 2.45 | 0 | 6.68 | 0 | 0 | 0 | 0 | 0.01 | 0.02 | 0.13 | 0 | 0 | 0 | 0 | 0 | 0 |
| 2.55 | 0 | 4.18 | 0 | 0 | 0 | 0 | 0.15 | 0.31 | 0.84 | 0 | 0 | 0 | 0 | 0 | 0 |
| 2.65 | 0.03 | 2.18 | 0 | 0 | 0 | 0 | 1.05 | 1.70 | 2.12 | 0 | 0 | 0 | 0 | 0 | 0 |
| 2.75 | 0.11 | 1.33 | 0 | 0 | 0 | 0 | 3.22 | 4.31 | 3.15 | 0 | 0 | 0 | 0 | 0 | 0 |
| 2.85 | 0.13 | 0.74 | 0 | 0 | 0 | 0.01 | 5.44 | 6.10 | 3.58 | 0 | 0 | 0 | 0 | 0 | 0 |
| 2.95 | 0.45 | 0.46 | 0 | 0 | 0.02 | 0.03 | 6.28 | 6.16 | 3.43 | 0 | 0 | 0 | 0 | 0 | 0 |
| 3.05 | 0.58 | 0.35 | 0 | 0 | 0.02 | 0.10 | 5.67 | 5.06 | 2.89 | 0 | 0 | 0 | 0 | 0 | 0 |
| 3.15 | 0.85 | 0.32 | 0.06 | 0.06 | 0.10 | 0.27 | 4.09 | 3.49 | 2.43 | 0 | 0 | 0 | 0 | 0 | 0 |
| 3.25 | 0.69 | 0.26 | 0.11 | 0.15 | 0.16 | 0.56 | 2.60 | 2.39 | 1.87 | 0 | 0 | 0 | 0 | 0 | 0 |
| 3.35 | 1.13 | 0.27 | 0.23 | 0.17 | 0.36 | 0.93 | 1.76 | 1.48 | 1.55 | 0 | 0 | 0 | 0 | 0 | 0.02 |
| 3.45 | 1.41 | 0.29 | 0.39 | 0.35 | 0.61 | 1.35 | 1.20 | 0.92 | 1.21 | 0 | 0 | 0 | 0 | 0 | 0 |
| 3.55 | 1.18 | 0.33 | 0.83 | 0.74 | 0.68 | 1.73 | 0.75 | 0.57 | 1.04 | 0 | 0 | 0.04 | 0 | 0 | 0.03 |
| 3.65 | 1.26 | 0.35 | 0.92 | 0.90 | 0.86 | 2.02 | 0.61 | 0.44 | 0.91 | 0 | 0 | 0.02 | 0 | 0.07 | 0.18 |
| 3.75 | 1.23 | 0.38 | 1.25 | 1.01 | 1.19 | 2.15 | 0.42 | 0.35 | 0.77 | 0 | 0.03 | 0.05 | 0 | 0.09 | 0.34 |
| 3.85 | 1.35 | 0.41 | 1.62 | 1.11 | 1.18 | 2.17 | 0.33 | 0.37 | 0.73 | 0.07 | 0.16 | 0.19 | 0.39 | 0.53 | 0.44 |
| 3.95 | 1.42 | 0.49 | 1.47 | 1.28 | 1.31 | 2.03 | 0.26 | 0.33 | 0.67 | 0.06 | 0.09 | 0.25 | 0.49 | 0.49 | 0.55 |
| 4.05 | 1.29 | 0.53 | 1.39 | 1.20 | 1.45 | 1.90 | 0.29 | 0.25 | 0.58 | 0.27 | 0.36 | 0.52 | 0.83 | 0.71 | 0.71 |
| 4.15 | 1.33 | 0.64 | 1.11 | 1.33 | 1.48 | 1.79 | 0.27 | 0.23 | 0.52 | 1.27 | 0.73 | 0.67 | 1.01 | 0.95 | 0.90 |
| 4.25 | 1.19 | 0.68 | 1.15 | 1.29 | 1.37 | 1.59 | 0.30 | 0.24 | 0.54 | 1.23 | 0.88 | 0.86 | 1.83 | 1.02 | 1.20 |
| 4.35 | 0.91 | 0.73 | 1.00 | 1.25 | 1.35 | 1.40 | 0.28 | 0.26 | 0.55 | 1.43 | 1.59 | 1.37 | 1.65 | 1.07 | 1.26 |
| 4.45 | 0.92 | 0.72 | 1.05 | 1.29 | 1.40 | 1.26 | 0.29 | 0.29 | 0.54 | 1.76 | 1.54 | 1.38 | 2.63 | 1.16 | 1.27 |
| 4.55 | 0.99 | 0.73 | 1.09 | 1.38 | 1.42 | 1.09 | 0.31 | 0.36 | 0.63 | 2.01 | 1.88 | 1.63 | 2.16 | 1.33 | 1.29 |
| 4.65 | 0.90 | 0.81 | 1.03 | 1.47 | 1.28 | 0.97 | 0.37 | 0.44 | 0.57 | 2.42 | 1.93 | 1.45 | 2.42 | 1.48 | 1.47 |
| 4.75 | 0.62 | 0.83 | 0.97 | 1.27 | 1.42 | 0.89 | 0.45 | 0.51 | 0.67 | 1.91 | 1.96 | 1.57 | 1.98 | 1.32 | 1.29 |
| 4.85 | 0.70 | 0.89 | 0.87 | 1.21 | 1.29 | 0.82 | 0.51 | 0.43 | 0.64 | 2.33 | 1.81 | 1.53 | 1.57 | 1.32 | 1.31 |
| 4.95 | 0.74 | 1.01 | 0.96 | 1.16 | 1.31 | 0.79 | 0.56 | 0.57 | 0.70 | 2.30 | 1.88 | 1.54 | 1.75 | 1.19 | 1.41 |
| 5.05 | 0.64 | 1.00 | 0.87 | 1.32 | 1.08 | 0.74 | 0.65 | 0.62 | 0.71 | 1.96 | 1.44 | 1.42 | 1.60 | 1.25 | 1.38 |
| 5.15 | 0.74 | 1.06 | 0.88 | 1.03 | 1.22 | 0.72 | 0.70 | 0.68 | 0.78 | 1.81 | 1.64 | 1.50 | 1.60 | 1.33 | 1.36 |
| 5.25 | 0.61 | 1.06 | 0.77 | 1.10 | 1.11 | 0.73 | 0.78 | 0.74 | 0.80 | 1.25 | 1.46 | 1.35 | 1.34 | 1.14 | 1.38 |
| 5.35 | 0.69 | 1.09 | 0.64 | 0.99 | 0.98 | 0.76 | 0.86 | 0.87 | 0.83 | 1.25 | 1.47 | 1.36 | 1.29 | 1.29 | 1.40 |
| 5.45 | 0.73 | 1.18 | 0.64 | 0.82 | 0.99 | 0.78 | 0.92 | 0.97 | 0.93 | 1.52 | 1.39 | 1.38 | 0.78 | 1.26 | 1.32 |
| 5.55 | 0.77 | 1.20 | 0.53 | 0.78 | 0.89 | 0.81 | 1.00 | 1.02 | 0.94 | 1.04 | 1.35 | 1.43 | 0.69 | 1.21 | 1.32 |
| 5.65 | 0.86 | 1.26 | 0.58 | 0.57 | 0.91 | 0.88 | 1.09 | 1.09 | 1.01 | 1.40 | 1.32 | 1.15 | 0.61 | 1.18 | 1.24 |
| 5.75 | 0.87 | 1.23 | 0.46 | 0.69 | 0.79 | 0.90 | 1.10 | 1.16 | 1.04 | 1.28 | 1.13 | 1.17 | 0.64 | 1.18 | 1.28 |
| 5.85 | 0.72 | 1.26 | 0.51 | 0.57 | 0.87 | 0.90 | 1.21 | 1.17 | 1.13 | 1.15 | 1.22 | 1.22 | 0.63 | 0.99 | 1.08 |
| 5.95 | 0.93 | 1.24 | 0.52 | 0.71 | 0.90 | 0.92 | 1.24 | 1.28 | 1.17 | 0.96 | 0.88 | 1.15 | 0.60 | 1.06 | 1.12 |

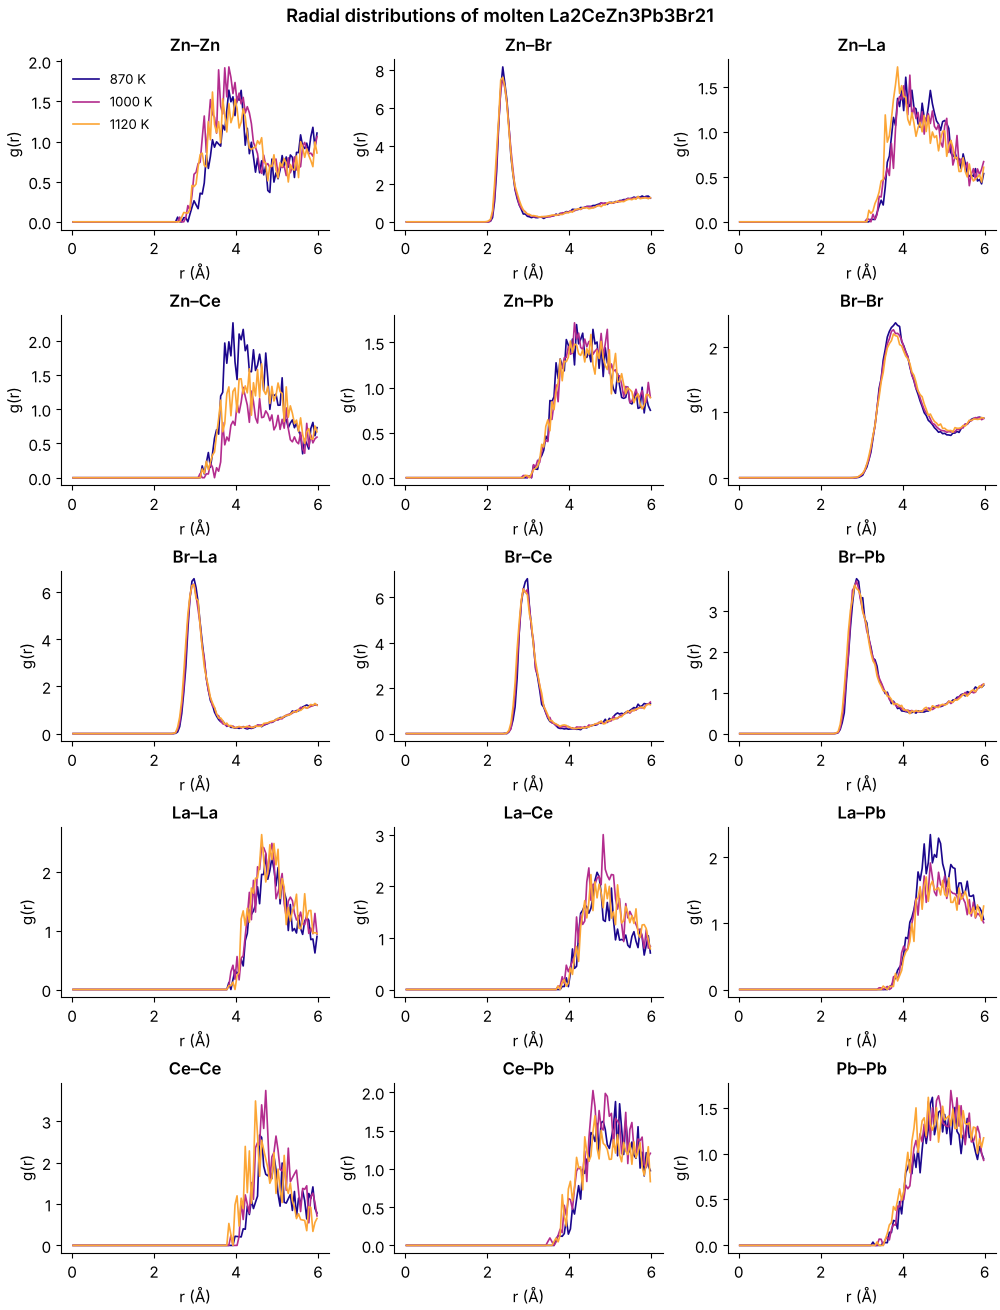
The radial distribution of each pair of elements in molten La2CeZn3Pb3Br21, at 870, 1000 and 1120 K.

The number of neighbours is the integral of 4πr²ρ g(r) out to the minimum after the first peak, on the finer steps. A peak under 0.8 doesn't count, and a pair is left out unless g(r), smoothed, then falls to under 1 and under 0.6 of the peak within the range gathered.

| T (K) | Pair | Peak (Å) | Height | Minimum (Å) | Of the second round the first | Of the first round the second |
| --- | --- | --- | --- | --- | --- | --- |
| 870 | Zn–Zn | 3.83 | 1.6 | 4.85 | 0.92 | 0.92 |
| 1000 | Zn–Zn | 3.83 | 1.9 | 5.15 | 1.32 | 1.32 |
| 1120 | Zn–Zn | 3.43 | 1.6 | 5.30 | 1.19 | 1.19 |
| 870 | Zn–Br | 2.38 | 8.1 | 3.40 | 4.10 | 0.59 |
| 1000 | Zn–Br | 2.38 | 7.5 | 3.30 | 4.00 | 0.57 |
| 1120 | Zn–Br | 2.38 | 7.6 | 3.35 | 3.93 | 0.56 |
| 1000 | Zn–La | 4.03 | 1.5 | 5.70 | 0.97 | 1.46 |
| 1120 | Zn–La | 3.88 | 1.7 | 5.80 | 0.94 | 1.41 |
| 870 | Zn–Ce | 4.17 | 2.2 | 5.70 | 0.68 | 2.04 |
| 1000 | Zn–Ce | 4.17 | 1.3 | 5.65 | 0.39 | 1.17 |
| 1120 | Zn–Ce | 4.33 | 1.6 | 5.75 | 0.55 | 1.64 |
| 1000 | Zn–Pb | 4.12 | 1.7 | 5.55 | 1.77 | 1.77 |
| 1120 | Zn–Pb | 4.03 | 1.5 | 5.80 | 1.82 | 1.82 |
| 870 | Br–Br | 3.83 | 2.4 | 5.15 | 10.56 | 10.56 |
| 1000 | Br–Br | 3.78 | 2.3 | 5.20 | 10.40 | 10.40 |
| 1120 | Br–Br | 3.78 | 2.2 | 5.20 | 9.83 | 9.83 |
| 870 | Br–La | 2.98 | 6.6 | 4.35 | 0.72 | 7.57 |
| 1000 | Br–La | 2.98 | 6.3 | 4.10 | 0.68 | 7.13 |
| 1120 | Br–La | 2.98 | 6.3 | 4.05 | 0.65 | 6.84 |
| 870 | Br–Ce | 2.98 | 6.8 | 4.20 | 0.34 | 7.05 |
| 1000 | Br–Ce | 2.88 | 6.4 | 4.15 | 0.33 | 7.00 |
| 1120 | Br–Ce | 2.88 | 6.4 | 4.20 | 0.33 | 6.84 |
| 870 | Br–Pb | 2.88 | 3.8 | 4.25 | 0.96 | 6.70 |
| 1000 | Br–Pb | 2.88 | 3.7 | 4.40 | 0.98 | 6.84 |
| 1120 | Br–Pb | 2.83 | 3.6 | 4.20 | 0.86 | 6.02 |
| 870 | Ce–Ce | 4.58 | 2.7 | 5.50 | 0.49 | 0.49 |
| 1120 | Ce–Ce | 4.48 | 3.5 | 5.70 | 0.61 | 0.61 |

## Diffusion

The mean squared displacement of Zn, in Å²:

| Time (ps) | 870 K | 1000 K | 1120 K |
| --- | --- | --- | --- |
| 0.1 | 0.19 | 0.22 | 0.24 |
| 0.2 | 0.44 | 0.53 | 0.60 |
| 0.3 | 0.66 | 0.80 | 0.91 |
| 0.4 | 0.82 | 1.02 | 1.17 |
| 0.7 | 1.21 | 1.61 | 1.92 |
| 1.2 | 1.73 | 2.41 | 3.03 |
| 1.9 | 2.32 | 3.38 | 4.37 |
| 3.1 | 3.29 | 5.09 | 6.46 |
| 5.0 | 4.87 | 7.70 | 9.69 |
| 7.5 | 7.02 | 11.09 | 14.22 |
| 10.0 | 9.33 | 14.55 | 18.12 |
| 12.5 | 11.52 | 18.16 | 22.07 |
| 15.0 | 14.07 | 22.32 | 25.99 |
| 17.5 | 16.83 | 26.38 | 29.83 |
| 20.0 | 19.41 | 30.07 | 33.53 |

The mean squared displacement of Br, in Å²:

| Time (ps) | 870 K | 1000 K | 1120 K |
| --- | --- | --- | --- |
| 0.1 | 0.20 | 0.23 | 0.25 |
| 0.2 | 0.47 | 0.55 | 0.63 |
| 0.3 | 0.69 | 0.82 | 0.97 |
| 0.4 | 0.87 | 1.05 | 1.27 |
| 0.7 | 1.28 | 1.61 | 2.06 |
| 1.2 | 1.79 | 2.37 | 3.24 |
| 1.9 | 2.35 | 3.25 | 4.67 |
| 3.1 | 3.26 | 4.73 | 6.90 |
| 5.0 | 4.65 | 7.12 | 10.32 |
| 7.5 | 6.57 | 10.24 | 14.83 |
| 10.0 | 8.48 | 13.31 | 18.89 |
| 12.5 | 10.47 | 16.38 | 23.03 |
| 15.0 | 12.56 | 19.64 | 27.32 |
| 17.5 | 14.78 | 22.65 | 31.69 |
| 20.0 | 17.00 | 25.78 | 35.93 |

The mean squared displacement of La, in Å²:

| Time (ps) | 870 K | 1000 K | 1120 K |
| --- | --- | --- | --- |
| 0.1 | 0.11 | 0.12 | 0.14 |
| 0.2 | 0.25 | 0.28 | 0.32 |
| 0.3 | 0.38 | 0.44 | 0.50 |
| 0.4 | 0.48 | 0.56 | 0.66 |
| 0.7 | 0.73 | 0.87 | 1.11 |
| 1.2 | 1.04 | 1.27 | 1.79 |
| 1.9 | 1.38 | 1.74 | 2.58 |
| 3.1 | 1.96 | 2.46 | 3.60 |
| 5.0 | 2.90 | 3.66 | 5.36 |
| 7.5 | 4.38 | 5.25 | 7.54 |
| 10.0 | 5.82 | 6.54 | 9.40 |
| 12.5 | 7.35 | 7.92 | 11.23 |
| 15.0 | 8.91 | 9.56 | 12.48 |
| 17.5 | 10.62 | 10.92 | 14.10 |
| 20.0 | 12.19 | 11.90 | 15.33 |

The mean squared displacement of Ce, in Å²:

| Time (ps) | 870 K | 1000 K | 1120 K |
| --- | --- | --- | --- |
| 0.1 | 0.11 | 0.12 | 0.13 |
| 0.2 | 0.24 | 0.28 | 0.31 |
| 0.3 | 0.38 | 0.44 | 0.50 |
| 0.4 | 0.48 | 0.56 | 0.65 |
| 0.7 | 0.76 | 0.89 | 1.09 |
| 1.2 | 1.11 | 1.32 | 1.75 |
| 1.9 | 1.46 | 1.82 | 2.58 |
| 3.1 | 1.96 | 2.61 | 3.78 |
| 5.0 | 2.72 | 3.85 | 5.73 |
| 7.5 | 3.74 | 5.40 | 8.31 |
| 10.0 | 4.57 | 7.08 | 10.95 |
| 12.5 | 5.67 | 8.41 | 13.88 |
| 15.0 | 6.60 | 10.25 | 17.05 |
| 17.5 | 7.71 | 11.20 | 19.63 |
| 20.0 | 8.28 | 12.16 | 22.25 |

The mean squared displacement of Pb, in Å²:

| Time (ps) | 870 K | 1000 K | 1120 K |
| --- | --- | --- | --- |
| 0.1 | 0.09 | 0.10 | 0.11 |
| 0.2 | 0.29 | 0.32 | 0.35 |
| 0.3 | 0.52 | 0.58 | 0.64 |
| 0.4 | 0.74 | 0.82 | 0.93 |
| 0.7 | 1.27 | 1.44 | 1.74 |
| 1.2 | 1.87 | 2.17 | 2.89 |
| 1.9 | 2.54 | 3.03 | 4.32 |
| 3.1 | 3.62 | 4.49 | 6.60 |
| 5.0 | 5.28 | 6.68 | 10.22 |
| 7.5 | 7.48 | 9.77 | 14.84 |
| 10.0 | 9.81 | 12.67 | 19.71 |
| 12.5 | 12.37 | 15.41 | 24.71 |
| 15.0 | 15.00 | 18.61 | 29.72 |
| 17.5 | 17.31 | 21.71 | 34.59 |
| 20.0 | 19.66 | 24.36 | 38.38 |

D is a sixth of the slope between a tenth and four tenths of the run, with an error from resampling the atoms. The table has it in 10⁻⁵ cm²/s, which is a tenth of an Å²/ps.

| Element | 870 K | 1000 K | 1120 K |
| --- | --- | --- | --- |
| Zn | 1.61 ± 0.20 | 2.50 ± 0.44 | 2.63 ± 0.30 |
| Br | 1.37 ± 0.06 | 2.07 ± 0.12 | 2.83 ± 0.14 |
| La | 1.03 ± 0.14 | 0.93 ± 0.15 | 1.09 ± 0.15 |
| Ce | 0.63 ± 0.09 | 0.94 ± 0.25 | 1.86 ± 0.39 |
| Pb | 1.61 ± 0.19 | 1.97 ± 0.24 | 3.18 ± 0.47 |

## Ionic conductivity

If the ions moved independently with their nominal charges, σ would be Σ N q² D / (V kT), which is 16.02 S/cm when q is in e, D in Å²/ps, V in Å³ and kT in eV. At 870 K that is 16.02 × (24 × 2² × 0.1614 + 168 × 1² × 0.1367 + 16 × 3² × 0.1031 + 8 × 3² × 0.0633 + 24 × 2² × 0.1614)/(8893 × 0.0750) = 1.76 S/cm. Ions that are bound in a complex move together and carry less. So the second value uses the growth of the squared total dipole, Σ q r, between 1 and 3 ps, in the place of 6 t Σ N q² D. Its error is from five blocks.

| T (K) | Independent (S/cm) | Dipole's growth over 6 t V (e²/Å ps) | Together (S/cm) |
| --- | --- | --- | --- |
| 870 | 1.76 ± 0.09 | 3.71e-3 ± 9.85e-4 | 0.79 ± 0.21 |
| 1000 | 1.96 ± 0.12 | 4.87e-3 ± 1.53e-3 | 0.91 ± 0.28 |
| 1120 | 2.22 ± 0.11 | 3.70e-3 ± 4.73e-4 | 0.61 ± 0.08 |

## Viscosity

The viscosity is V/kT times the integral of a shear stress's correlation with itself. Five independent shear stresses were followed, each in two halves of the run, and the error is the standard error of those ten. The table has the integral in mPa s against its upper limit.

| Limit (ps) | 870 K | 1000 K | 1120 K |
| --- | --- | --- | --- |
| 0.2 | 1.10 ± 0.06 | 1.03 ± 0.07 | 0.86 ± 0.05 |
| 0.4 | 1.46 ± 0.14 | 1.29 ± 0.13 | 1.03 ± 0.07 |
| 0.6 | 1.69 ± 0.21 | 1.59 ± 0.21 | 1.14 ± 0.10 |
| 0.8 | 1.89 ± 0.26 | 1.85 ± 0.26 | 1.24 ± 0.12 |
| 1.0 | 2.01 ± 0.31 | 2.06 ± 0.32 | 1.33 ± 0.14 |
| 1.2 | 2.10 ± 0.34 | 2.23 ± 0.36 | 1.35 ± 0.18 |
| 1.4 | 2.20 ± 0.41 | 2.45 ± 0.39 | 1.38 ± 0.21 |
| 1.6 | 2.33 ± 0.46 | 2.60 ± 0.42 | 1.44 ± 0.22 |
| 1.8 | 2.31 ± 0.51 | 2.75 ± 0.46 | 1.48 ± 0.24 |
| 2.0 | 2.37 ± 0.54 | 2.80 ± 0.49 | 1.47 ± 0.26 |
| 2.2 | 2.50 ± 0.57 | 2.91 ± 0.52 | 1.47 ± 0.26 |
| 2.4 | 2.61 ± 0.61 | 3.02 ± 0.54 | 1.46 ± 0.27 |
| 2.6 | 2.72 ± 0.63 | 3.11 ± 0.57 | 1.52 ± 0.27 |
| 2.8 | 2.83 ± 0.64 | 3.13 ± 0.55 | 1.49 ± 0.29 |
| 3.0 | 3.01 ± 0.66 | 3.14 ± 0.54 | 1.44 ± 0.31 |
| 3.2 | 3.15 ± 0.67 | 3.19 ± 0.56 | 1.52 ± 0.32 |
| 3.4 | 3.22 ± 0.69 | 3.17 ± 0.56 | 1.53 ± 0.31 |
| 3.6 | 3.26 ± 0.71 | 3.16 ± 0.59 | 1.50 ± 0.33 |
| 3.8 | 3.29 ± 0.74 | 3.15 ± 0.58 | 1.44 ± 0.34 |
| 4.0 | 3.33 ± 0.76 | 3.23 ± 0.56 | 1.38 ± 0.35 |

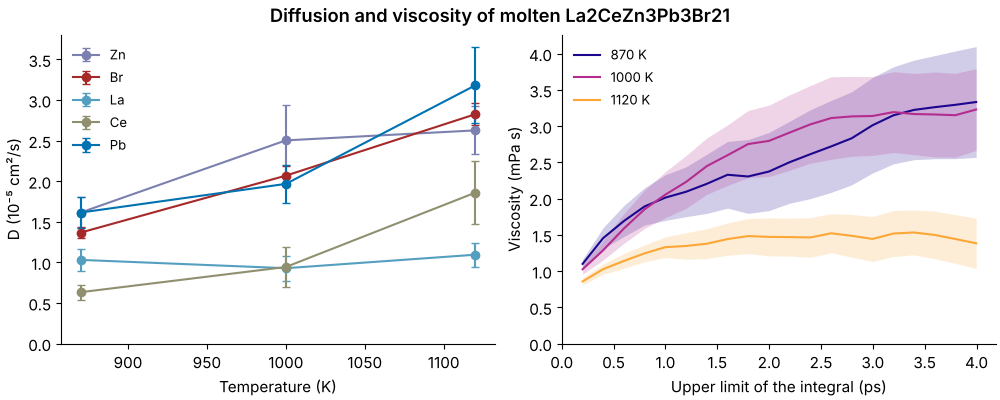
Each element's diffusion coefficient in molten La2CeZn3Pb3Br21 against temperature (left), and the Green–Kubo integral of its shear stress with its standard error (right). Its noise grows with the limit, so a viscosity is read from the first stretch that rises by under 15%, if there is one, and leaves out any later drift.

Noise grows with the limit, so the value taken is the mean over the first stretch, from 0.6, 1, 1.4 or 2 ps to twice that, in which the integral rises by under 15%. Half that stretch's change is added to its error in quadrature. Failing such a stretch the last is used, and gives only a lower limit if the rise is larger than the error. At 870 K it is over 2.94 ± 0.81 mPa s, from 2 to 4 ps. At 1000 K it is 3.09 ± 0.59 mPa s, from 2 to 4 ps. At 1120 K it is 1.41 ± 0.22 mPa s, from 1 to 2 ps.
